# Thermal conductivity of the lattice: K4CrIr2O8, polymorph S1

The DFT runs are in VASP (r²SCAN+rVV10).

The nominal charges in K4CrIr2O8 are K +1, Cr +4, Ir +4 and O -2.

The phonons here are calculated in the learned interatomic potential that was used for the structure search.

Phonons carry heat in two ways. Each mode travels as a particle until it is scattered, which gives κ = Σ c·v·v·τ/V from its heat capacity c, group velocity v and lifetime τ. Where branches lie closer together than their widths, heat also passes between them like a wave. That second part, the coherence, comes from the terms of the Green–Kubo formula that join two different branches at one wave vector, each weighted by a Lorentzian of their difference in frequency with the sum of their widths. It is negligible in simple crystals, but its share grows with temperature, and it can dominate in large or soft cells. Both need the modes' widths, and so the cubic part of the energy.

## Polymorph S1

The structure (30 atoms in the primitive cell) is at rest in the potential, and its harmonic constants come from a supercell of 2280 atoms.

### How anharmonic it is

Six supercells were drawn at each temperature from the harmonic phonons' own distribution of displacements, with zero-point motion and without modes under 0.3 THz. The measure is the rms of the force that the harmonic constants miss, over the rms of the whole force. The test's supercell is smaller than the phonons', and has harmonic constants of its own. Perturbation theory is taken here to be rough where that passes 0.4.

| T (K) | All atoms | O | K | Cr | Ir |
| --- | --- | --- | --- | --- | --- |
| 100 | 0.165 | 0.168 | 0.264 | 0.151 | 0.167 |
| 300 | 0.254 | 0.278 | 0.432 | 0.205 | 0.212 |
| 600 | 0.338 | 0.378 | 0.537 | 0.235 | 0.263 |

### Third-order force constants

Each atom of the primitive cell was moved by ±0.03 Å along each axis, together with each atom within 5.93 Å of it, in a supercell of 120 atoms. That took 52,848 supercells. From the force F on a third atom, Φ = −[F(+,+) − F(+,−) − F(−,+) + F(−,−)]/(4h²), where h is the step. The constants were kept for the 36,336 ordered sets of three atoms, the first in the primitive cell, that all lie within that range of one another. They should not depend on the order of the three, and averaging over the orders changed them by 0.33%. They should also sum to zero over any one atom, since moving the whole crystal costs nothing. The cut-off breaks that rule slightly, and restoring it changed them by 0.96%.

### Widths

A mode decays into two others, or merges with one, at a rate given by the golden rule, and its width is that rate over 2π. The sum runs over a mesh of 200 wave vectors, of which 63 are distinct, with tetrahedra for the conservation of energy. Natural isotopes add a width that doesn't depend on temperature. Widths here are full widths in THz, and a lifetime is τ = 1/(2π × width). These are the optical modes at Γ. The rule fails for a mode that is wider than its frequency, and overstates the isotopes' width in a flat branch. No separate long-range electric term is added to the phonons, so the splitting of longitudinal from transverse optical modes is missing at Γ and rough near it.

| Mode | THz | Width at 100 K | 300 K | 600 K | From isotopes | Lifetime at 300 K (ps) |
| --- | --- | --- | --- | --- | --- | --- |
| 4 | 1.28 | 0.0291 | 0.1032 | 0.2105 | 0.0000 | 1.54 |
| 5 | 1.35 | 0.0128 | 0.0479 | 0.0981 | 0.0000 | 3.32 |
| 6 | 1.57 | 0.0172 | 0.0592 | 0.1201 | 0.0000 | 2.69 |
| 7 | 1.62 | 0.0109 | 0.0380 | 0.0772 | 0.0000 | 4.18 |
| 8 | 1.97 | 0.0317 | 0.1101 | 0.2236 | 0.0000 | 1.45 |
| 9 | 2.05 | 0.0259 | 0.0893 | 0.1814 | 0.0006 | 1.77 |
| 10 | 2.32 | 0.0385 | 0.1298 | 0.2629 | 0.0004 | 1.22 |
| 11 | 2.43 | 0.0561 | 0.1912 | 0.3875 | 0.0011 | 0.828 |
| 12 | 2.53 | 0.0554 | 0.1818 | 0.3678 | 0.0003 | 0.874 |
| 13 | 2.57 | 0.0466 | 0.1570 | 0.3178 | 0.0004 | 1.01 |
| 14 | 2.60 | 0.0290 | 0.0968 | 0.2002 | 0.0001 | 1.64 |
| 15 | 2.70 | 0.0421 | 0.1376 | 0.2779 | 0.0007 | 1.15 |
| 16 | 2.80 | 0.0335 | 0.1103 | 0.2229 | 0.0006 | 1.43 |
| 17 | 2.92 | 0.0419 | 0.1411 | 0.2858 | 0.0006 | 1.12 |
| 18 | 2.93 | 0.0807 | 0.2519 | 0.5065 | 0.0004 | 0.631 |
| 19 | 2.96 | 0.0935 | 0.3010 | 0.6077 | 0.0006 | 0.528 |
| 20 | 2.98 | 0.0333 | 0.1110 | 0.2255 | 0.0001 | 1.43 |
| 21 | 3.21 | 0.0320 | 0.1033 | 0.2085 | 0.0002 | 1.54 |
| 22 | 3.40 | 0.0969 | 0.2963 | 0.5943 | 0.0013 | 0.535 |
| 23 | 3.44 | 0.0370 | 0.1156 | 0.2327 | 0.0010 | 1.36 |
| 24 | 3.90 | 0.0596 | 0.1922 | 0.3880 | 0.0006 | 0.826 |
| 25 | 3.91 | 0.0829 | 0.2522 | 0.5058 | 0.0012 | 0.628 |
| 26 | 4.08 | 0.0632 | 0.1952 | 0.3922 | 0.0012 | 0.810 |
| 27 | 4.16 | 0.0465 | 0.1400 | 0.2805 | 0.0010 | 1.13 |
| 28 | 4.27 | 0.0676 | 0.2056 | 0.4126 | 0.0024 | 0.765 |
| 29 | 4.29 | 0.0908 | 0.2653 | 0.5296 | 0.0017 | 0.596 |
| 30 | 4.43 | 0.0945 | 0.2921 | 0.5876 | 0.0018 | 0.541 |
| 31 | 4.51 | 0.0570 | 0.1743 | 0.3496 | 0.0062 | 0.882 |
| 32 | 4.55 | 0.0529 | 0.1647 | 0.3328 | 0.0037 | 0.945 |
| 33 | 4.56 | 0.0549 | 0.1684 | 0.3386 | 0.0022 | 0.933 |
| 34 | 4.70 | 0.0833 | 0.2603 | 0.5248 | 0.0018 | 0.607 |
| 35 | 4.72 | 0.0458 | 0.1518 | 0.3090 | 0.0013 | 1.04 |
| 36 | 5.01 | 0.0797 | 0.2428 | 0.4877 | 0.0015 | 0.651 |
| 37 | 5.01 | 0.0349 | 0.1299 | 0.2697 | 0.0025 | 1.20 |
| 38 | 5.01 | 0.0563 | 0.1851 | 0.3764 | 0.0024 | 0.849 |
| 39 | 5.03 | 0.0838 | 0.2448 | 0.4891 | 0.0038 | 0.640 |
| 40 | 5.08 | 0.1098 | 0.3538 | 0.7186 | 0.0011 | 0.448 |
| 41 | 5.16 | 0.0765 | 0.2421 | 0.4910 | 0.0015 | 0.653 |
| 42 | 5.21 | 0.1286 | 0.3700 | 0.7392 | 0.0022 | 0.428 |
| 43 | 5.31 | 0.0901 | 0.3035 | 0.6207 | 0.0015 | 0.522 |
| 44 | 5.49 | 0.0886 | 0.2582 | 0.5169 | 0.0004 | 0.615 |
| 45 | 5.66 | 0.0850 | 0.2702 | 0.5475 | 0.0038 | 0.581 |
| 46 | 5.68 | 0.0549 | 0.1985 | 0.4101 | 0.0043 | 0.785 |
| 47 | 5.82 | 0.1372 | 0.4819 | 0.9913 | 0.0035 | 0.328 |
| 48 | 5.84 | 0.0825 | 0.2724 | 0.5560 | 0.0019 | 0.580 |
| 49 | 6.31 | 0.1461 | 0.4087 | 0.8142 | 0.0053 | 0.384 |
| 50 | 6.96 | 0.0216 | 0.0690 | 0.1485 | 0.0001 | 2.30 |
| 51 | 7.39 | 0.0859 | 0.2266 | 0.4480 | 0.0023 | 0.695 |
| 52 | 7.85 | 0.0646 | 0.1752 | 0.3516 | 0.0005 | 0.906 |
| 53 | 8.21 | 0.0630 | 0.1660 | 0.3291 | 0.0026 | 0.944 |
| 54 | 8.66 | 0.0637 | 0.1709 | 0.3415 | 0.0002 | 0.930 |
| 55 | 8.88 | 0.0852 | 0.2313 | 0.4626 | 0.0011 | 0.685 |
| 56 | 9.78 | 0.0572 | 0.1435 | 0.2828 | 0.0022 | 1.09 |
| 57 | 10.65 | 0.1678 | 0.3727 | 0.7190 | 0.0015 | 0.425 |
| 58 | 10.89 | 0.1148 | 0.2505 | 0.4818 | 0.0015 | 0.632 |
| 59 | 10.96 | 0.1036 | 0.2250 | 0.4325 | 0.0045 | 0.693 |
| 60 | 11.03 | 0.3950 | 0.8323 | 1.5913 | 0.0016 | 0.191 |
| 61 | 11.62 | 0.1216 | 0.2497 | 0.4754 | 0.0001 | 0.637 |
| 62 | 12.00 | 0.0057 | 0.0149 | 0.0294 | 0.0142 | 5.47 |
| 63 | 12.08 | 0.0099 | 0.0251 | 0.0492 | 0.0006 | 6.20 |
| 64 | 12.09 | 0.0071 | 0.0180 | 0.0354 | 0.0204 | 4.14 |
| 65 | 12.15 | 0.0167 | 0.0430 | 0.0843 | 0.0032 | 3.45 |
| 66 | 12.28 | 0.0107 | 0.0274 | 0.0536 | 0.0090 | 4.37 |
| 67 | 12.97 | 0.0786 | 0.2212 | 0.4477 | 0.0000 | 0.720 |
| 68 | 13.62 | 0.0445 | 0.1774 | 0.3842 | 0.0021 | 0.887 |
| 69 | 13.92 | 0.0262 | 0.0882 | 0.1831 | 0.0060 | 1.69 |
| 70 | 14.38 | 0.0261 | 0.0713 | 0.1429 | 0.0234 | 1.68 |
| 71 | 14.44 | 0.0150 | 0.0590 | 0.1270 | 0.0094 | 2.33 |
| 72 | 15.85 | 0.0880 | 0.2841 | 0.5817 | 0.0030 | 0.554 |
| 73 | 16.18 | 0.0625 | 0.1822 | 0.3675 | 0.0000 | 0.873 |
| 74 | 17.23 | 0.0835 | 0.2612 | 0.5344 | 0.0000 | 0.609 |
| 75 | 17.62 | 0.0866 | 0.1868 | 0.3555 | 0.0334 | 0.723 |
| 76 | 17.88 | 0.1011 | 0.2334 | 0.4498 | 0.0089 | 0.657 |
| 77 | 18.40 | 0.1217 | 0.2680 | 0.5107 | 0.0214 | 0.550 |
| 78 | 18.69 | 0.1137 | 0.2420 | 0.4588 | 0.0441 | 0.556 |
| 79 | 20.35 | 0.0643 | 0.1343 | 0.2526 | 0.0008 | 1.18 |
| 80 | 20.76 | 0.0507 | 0.1012 | 0.1884 | 0.0477 | 1.07 |
| 81 | 21.57 | 0.0763 | 0.1380 | 0.2509 | 0.0050 | 1.11 |
| 82 | 22.02 | 0.1030 | 0.1868 | 0.3403 | 0.0032 | 0.838 |
| 83 | 25.53 | 0.0033 | 0.0126 | 0.0265 | 0.0540 | 2.39 |
| 84 | 25.71 | 0.0057 | 0.0208 | 0.0434 | 0.0000 | 7.66 |
| 85 | 26.49 | 0.0063 | 0.0186 | 0.0373 | 0.0226 | 3.86 |
| 86 | 26.85 | 0.0066 | 0.0180 | 0.0356 | 0.0539 | 2.21 |
| 87 | 27.03 | 0.0053 | 0.0135 | 0.0263 | 0.1020 | 1.38 |
| 88 | 27.33 | 0.0063 | 0.0156 | 0.0301 | 0.0132 | 5.53 |
| 89 | 27.60 | 0.0099 | 0.0198 | 0.0364 | 0.0353 | 2.89 |
| 90 | 27.74 | 0.0196 | 0.0316 | 0.0553 | 0.0120 | 3.64 |

Over the whole mesh at 300 K, with the branches numbered by frequency and the means weighted by heat capacity:

| Branch | Mean THz | Heat capacity (kJ/(m³ K)) | Mean speed (km/s) | Mean width (THz) | Particle conductivity (mW/(m K)) |
| --- | --- | --- | --- | --- | --- |
| 1 | 0.71 | 25.6 | 0.992 | 0.0286 | 90.3 |
| 2 | 0.93 | 25.6 | 1.008 | 0.0463 | 85.0 |
| 3 | 1.17 | 25.5 | 0.811 | 0.0566 | 55.0 |
| 4 | 1.30 | 25.7 | 0.931 | 0.0796 | 22.7 |
| 5 | 1.47 | 25.6 | 1.032 | 0.0833 | 36.6 |
| 6 | 1.65 | 25.6 | 1.756 | 0.0730 | 128.1 |
| 7 | 1.83 | 25.6 | 1.203 | 0.0903 | 44.9 |
| 8 | 2.02 | 25.5 | 0.688 | 0.0978 | 15.2 |
| 9 | 2.14 | 25.5 | 0.807 | 0.1034 | 19.3 |
| 10 | 2.25 | 25.5 | 0.684 | 0.1097 | 8.2 |
| 11 | 2.36 | 25.4 | 0.576 | 0.1191 | 5.2 |
| 12 | 2.43 | 25.4 | 0.570 | 0.1239 | 5.6 |
| 13 | 2.54 | 25.4 | 0.437 | 0.1482 | 2.2 |
| 14 | 2.63 | 25.4 | 0.483 | 0.1601 | 3.3 |
| 15 | 2.70 | 25.4 | 0.437 | 0.1500 | 2.6 |
| 16 | 2.78 | 25.3 | 0.534 | 0.1573 | 4.1 |
| 17 | 2.89 | 25.3 | 0.598 | 0.1677 | 4.0 |
| 18 | 3.02 | 25.3 | 0.740 | 0.1528 | 7.6 |
| 19 | 3.16 | 25.2 | 0.608 | 0.1687 | 5.0 |
| 20 | 3.30 | 25.2 | 0.594 | 0.1728 | 3.6 |
| 21 | 3.42 | 25.1 | 0.969 | 0.1629 | 12.2 |
| 22 | 3.50 | 25.1 | 0.975 | 0.1621 | 15.1 |
| 23 | 3.59 | 25.1 | 0.928 | 0.1650 | 18.8 |
| 24 | 3.70 | 25.0 | 0.800 | 0.1675 | 9.6 |
| 25 | 3.86 | 24.9 | 0.538 | 0.2117 | 2.1 |
| 26 | 3.97 | 24.9 | 0.440 | 0.1961 | 1.7 |
| 27 | 4.07 | 24.9 | 0.485 | 0.1965 | 2.0 |
| 28 | 4.16 | 24.8 | 0.468 | 0.1958 | 1.9 |
| 29 | 4.26 | 24.8 | 0.424 | 0.2056 | 1.6 |
| 30 | 4.33 | 24.7 | 0.385 | 0.2095 | 1.2 |
| 31 | 4.44 | 24.7 | 0.493 | 0.2056 | 2.7 |
| 32 | 4.50 | 24.7 | 0.481 | 0.1908 | 3.3 |
| 33 | 4.57 | 24.6 | 0.559 | 0.1788 | 3.8 |
| 34 | 4.65 | 24.6 | 0.607 | 0.1942 | 4.3 |
| 35 | 4.74 | 24.5 | 0.602 | 0.1859 | 4.6 |
| 36 | 4.84 | 24.5 | 0.459 | 0.2117 | 1.8 |
| 37 | 4.91 | 24.5 | 0.507 | 0.2013 | 3.7 |
| 38 | 4.97 | 24.4 | 0.377 | 0.2504 | 1.1 |
| 39 | 5.01 | 24.4 | 0.355 | 0.2445 | 1.0 |
| 40 | 5.08 | 24.4 | 0.330 | 0.2589 | 0.8 |
| 41 | 5.15 | 24.3 | 0.282 | 0.2888 | 0.6 |
| 42 | 5.23 | 24.3 | 0.294 | 0.2932 | 0.7 |
| 43 | 5.30 | 24.3 | 0.265 | 0.2752 | 0.5 |
| 44 | 5.41 | 24.2 | 0.397 | 0.2538 | 1.0 |
| 45 | 5.67 | 24.1 | 0.103 | 0.2469 | 0.1 |
| 46 | 5.72 | 24.0 | 0.135 | 0.2617 | 0.1 |
| 47 | 5.80 | 24.0 | 0.196 | 0.3088 | 0.2 |
| 48 | 5.88 | 23.9 | 0.308 | 0.3654 | 0.4 |
| 49 | 6.44 | 23.6 | 1.132 | 0.3284 | 7.2 |
| 50 | 7.17 | 23.1 | 1.233 | 0.1609 | 30.5 |
| 51 | 7.51 | 22.9 | 1.101 | 0.2029 | 31.3 |
| 52 | 7.71 | 22.7 | 0.268 | 0.2232 | 0.8 |
| 53 | 8.13 | 22.4 | 0.752 | 0.1804 | 7.1 |
| 54 | 8.36 | 22.2 | 1.038 | 0.1306 | 13.8 |
| 55 | 9.17 | 21.6 | 1.179 | 0.2149 | 10.1 |
| 56 | 9.75 | 21.1 | 0.687 | 0.1751 | 3.5 |
| 57 | 10.70 | 20.3 | 0.127 | 0.4652 | 0.0 |
| 58 | 10.83 | 20.2 | 0.157 | 0.2997 | 0.1 |
| 59 | 10.90 | 20.1 | 0.233 | 0.4874 | 0.1 |
| 60 | 11.04 | 20.0 | 0.169 | 0.3671 | 0.1 |
| 61 | 11.70 | 19.4 | 0.186 | 0.1205 | 0.4 |
| 62 | 11.99 | 19.1 | 0.118 | 0.0287 | 0.7 |
| 63 | 12.04 | 19.1 | 0.121 | 0.0354 | 0.6 |
| 64 | 12.10 | 19.0 | 0.155 | 0.0364 | 0.9 |
| 65 | 12.17 | 19.0 | 0.122 | 0.0469 | 0.5 |
| 66 | 12.24 | 18.9 | 0.098 | 0.0426 | 0.3 |
| 67 | 13.30 | 17.9 | 1.560 | 0.1646 | 23.7 |
| 68 | 13.77 | 17.4 | 1.762 | 0.1664 | 26.2 |
| 69 | 14.03 | 17.2 | 0.511 | 0.1025 | 3.2 |
| 70 | 14.29 | 17.0 | 0.720 | 0.0923 | 8.5 |
| 71 | 14.43 | 16.8 | 1.313 | 0.1198 | 16.0 |
| 72 | 15.35 | 15.9 | 2.541 | 0.2402 | 30.6 |
| 73 | 16.49 | 14.9 | 0.993 | 0.2626 | 3.6 |
| 74 | 17.04 | 14.3 | 0.718 | 0.2846 | 2.0 |
| 75 | 17.61 | 13.8 | 0.253 | 0.2182 | 0.2 |
| 76 | 17.79 | 13.6 | 0.301 | 0.2298 | 0.3 |
| 77 | 18.47 | 13.0 | 0.367 | 0.3637 | 0.3 |
| 78 | 18.67 | 12.9 | 0.296 | 0.2719 | 0.3 |
| 79 | 20.66 | 11.1 | 1.014 | 0.1321 | 11.1 |
| 80 | 20.86 | 11.0 | 0.562 | 0.1403 | 2.3 |
| 81 | 21.08 | 10.8 | 1.174 | 0.1409 | 6.9 |
| 82 | 21.81 | 10.2 | 1.747 | 0.2151 | 10.8 |
| 83 | 25.58 | 7.4 | 0.272 | 0.0541 | 0.7 |
| 84 | 25.73 | 7.4 | 0.062 | 0.1388 | 0.0 |
| 85 | 26.47 | 6.9 | 0.712 | 0.0411 | 5.5 |
| 86 | 26.94 | 6.6 | 0.446 | 0.0655 | 1.7 |
| 87 | 27.14 | 6.5 | 0.498 | 0.0605 | 3.7 |
| 88 | 27.42 | 6.3 | 0.451 | 0.0577 | 2.2 |
| 89 | 27.60 | 6.2 | 0.439 | 0.0738 | 1.8 |
| 90 | 27.92 | 6.0 | 0.502 | 0.0669 | 1.8 |

The heat capacity comes to 1.85 MJ/(m³ K), and the last column to 0.917 W/(m K). The mean mode moves at 0.63 km/s and has a width of 0.18 THz, against a mean spacing between branches of 28.07/90 = 0.31 THz. Weighted by the particle conductivity, the median speed is 2.06 km/s, the median lifetime 2.3 ps and the median mean free path 4.6 nm.

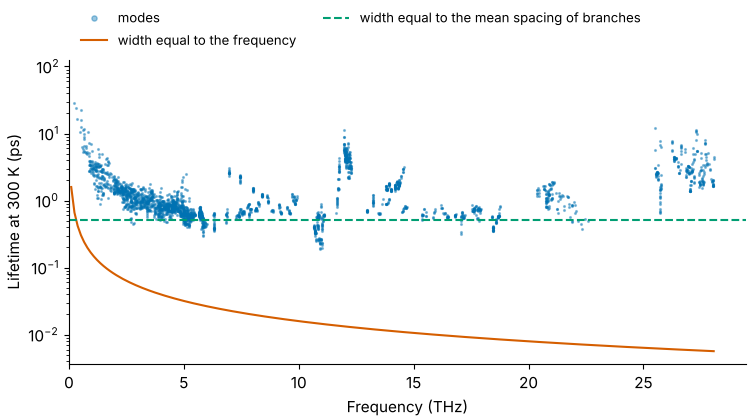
The lifetimes at 300 K of 2,500 modes of S1, picked at random from the mesh's distinct wave vectors. Modes below the dashed line overlap their neighbours, as do some above it where branches crowd. Below the solid line a mode would hardly oscillate, and none of those drawn lies there.

### The conductivity

Conductivities are in W/(m K). x, y and z are the Cartesian axes in which the conventional cell's unit vectors are a = (1.000, 0.000, 0.004), b = (0.000, 1.000, 0.000), c = (−0.044, 0.000, 0.999).

| T (K) | xx | yy | zz | yz | xz | xy | Mean as particles | Mean between branches | Mean in total | Width ÷ frequency, capped at 100%, mean by heat capacity |
| --- | --- | --- | --- | --- | --- | --- | --- | --- | --- | --- |
| 50 | 7.869 | 3.469 | 4.525 | 0.000 | 0.099 | 0.000 | 5.178 | 0.110 | 5.288 | 0.6% |
| 100 | 4.503 | 1.329 | 1.588 | 0.000 | 0.032 | 0.000 | 2.236 | 0.237 | 2.473 | 1.5% |
| 150 | 3.681 | 0.899 | 1.031 | 0.000 | 0.014 | 0.000 | 1.565 | 0.305 | 1.870 | 2.1% |
| 200 | 3.247 | 0.721 | 0.802 | 0.000 | 0.006 | 0.000 | 1.250 | 0.341 | 1.590 | 2.7% |
| 300 | 2.692 | 0.571 | 0.603 | 0.000 | 0.000 | 0.000 | 0.917 | 0.372 | 1.289 | 3.8% |
| 400 | 2.325 | 0.504 | 0.516 | 0.000 | −0.002 | 0.000 | 0.732 | 0.383 | 1.115 | 4.8% |
| 500 | 2.060 | 0.463 | 0.469 | 0.000 | −0.003 | 0.000 | 0.609 | 0.388 | 0.998 | 5.8% |
| 600 | 1.862 | 0.435 | 0.441 | 0.000 | −0.004 | 0.000 | 0.522 | 0.390 | 0.912 | 6.9% |
| 750 | 1.642 | 0.403 | 0.416 | 0.000 | −0.004 | 0.000 | 0.429 | 0.392 | 0.821 | 8.4% |
| 900 | 1.483 | 0.381 | 0.404 | 0.000 | −0.004 | 0.000 | 0.364 | 0.392 | 0.756 | 10.0% |

At 300 K the principal values are 0.571, 0.603 and 2.69, and the terms between branches give 29% of the mean. From 300 to 600 K the mean goes as T to the power −0.50, where particles with a classical heat capacity would give −1. The value at 50 K hangs on few modes, and is the least sure.

With the heat capacity C, the mean conductivity gives the diffusivity κ/C, which sets how fast a change of temperature spreads, and the effusivity √(κC), which sets how much heat a surface takes up.

| T (K) | κ (W/(m K)) | C (MJ/(m³ K)) | Diffusivity (mm²/s) | Effusivity (W √s/(m² K)) |
| --- | --- | --- | --- | --- |
| 100 | 2.47 | 1.06 | 2.33 | 1620 |
| 300 | 1.29 | 1.85 | 0.696 | 1550 |
| 600 | 0.912 | 2.16 | 0.423 | 1400 |

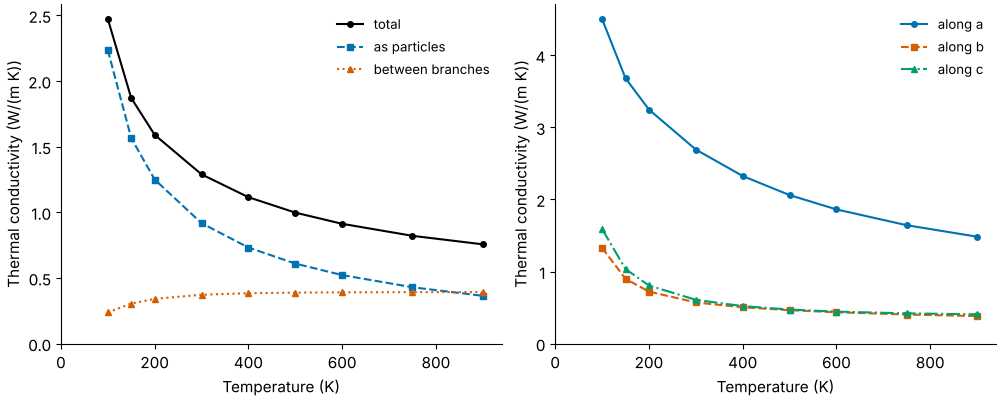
The lattice's thermal conductivity of S1, from the first run (on a mesh, with Lorentzian lines), as the mean over directions with its two parts (left), and in total along the conventional cell's axes (right).

### Which phonons carry it

| Frequency (THz) | Particle conductivity at 300 K (mW/(m K)) |
| --- | --- |
| 0.00 to 1.40 | 255.0 |
| 1.40 to 2.81 | 271.6 |
| 2.81 to 4.21 | 85.8 |
| 4.21 to 5.61 | 32.4 |
| 5.61 to 7.02 | 13.0 |
| 7.02 to 8.42 | 78.5 |
| 8.42 to 9.82 | 13.1 |
| 9.82 to 11.23 | 0.9 |
| 11.23 to 12.63 | 3.5 |
| 12.63 to 14.03 | 52.1 |
| 14.03 to 15.43 | 46.8 |
| 15.43 to 16.84 | 13.9 |
| 16.84 to 18.24 | 1.5 |
| 18.24 to 19.64 | 0.6 |
| 19.64 to 21.05 | 14.2 |
| 21.05 to 22.45 | 16.9 |
| 22.45 to 23.85 | 0.0 |
| 23.85 to 25.26 | 0.0 |
| 25.26 to 26.66 | 6.1 |
| 26.66 to 28.06 | 11.2 |

| Mean free path up to (nm) | Share of the particle conductivity |
| --- | --- |
| 0.24 | 0.6% |
| 0.48 | 2.5% |
| 0.96 | 9.2% |
| 1.9 | 21.3% |
| 3.9 | 45.0% |
| 7.7 | 66.5% |
| 15 | 80.1% |
| 31 | 92.0% |
| 62 | 97.6% |

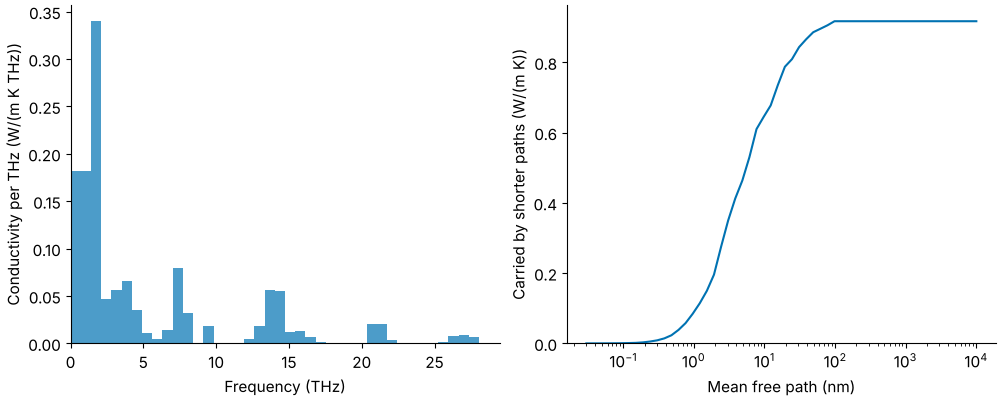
Which phonons of S1 carry the particle part of the conductivity at 300 K, by frequency (left) and accumulated over mean free path (right). Half of it comes from under 1.9 THz, and half from paths shorter than 4.6 nm.

Walls a distance L apart add a rate of about v/L to each mode. This is the mean conductivity with them, taking the terms between branches as unchanged, beside that of an isotopically pure crystal.

| T (K) | Large crystal | L = 10 nm | L = 30 nm | L = 100 nm | L = 1,000 nm | No isotopes |
| --- | --- | --- | --- | --- | --- | --- |
| 100 | 2.47 | 0.988 | 1.43 | 1.90 | 2.37 | 2.49 |
| 300 | 1.29 | 0.952 | 1.11 | 1.21 | 1.28 | 1.32 |
| 600 | 0.912 | 0.789 | 0.854 | 0.891 | 0.910 | 0.938 |

### Convergence

At 300 K, as means over directions in W/(m K):

| Run | Wave vectors | Range of the constants (Å) | As particles | Between branches | Total |
| --- | --- | --- | --- | --- | --- |
| Main | 200 | 5.93 | 0.917 | 0.372 | 1.289 |
| Coarser mesh | 72 | 5.93 | 0.814 | 0.322 | 1.136 |
| Coarser mesh and shorter range | 72 | 4.86 | 0.781 | 0.325 | 1.106 |

The bar below also uses the test against r²SCAN+rVV10 that was made for the thermal expansion, in which the potential's harmonic forces were 0.99 times DFT's, and its anharmonic ones 0.97 times.

The runs' differences give an error bar on the mean at 300 K. Where the finer mesh gives more, what a mesh misses is taken to go as its spacing. The particle part goes as the harmonic constants to the power 3.5, over the square of the cubic ones, and the coherence roughly as the root of the harmonic ones. Scaling each set to match DFT's forces gives the last two rows.

| Source | Arithmetic | Change (W/(m K)) |
| --- | --- | --- |
| Mesh, carried on to an endless one | (1.289 − 1.136)/(∛(200/72) − 1) | 0.377 |
| Range of the constants | 1.106 − 1.136 | −0.030 |
| The potential against DFT, in the particle part | 0.917 × (0.97²/0.99^3.5 − 1) | −0.023 |
| The potential against DFT, in the coherence | 0.372 × (1/√0.99 − 1) | 0.002 |

The root of the sum of their squares is 0.379 W/(m K).

A finite mesh misses the longest sound waves, and relaxation times treat collisions that keep the crystal momentum as if they resisted the flow. Both tend to make the value too low, and leaving out four-phonon scattering and defects makes it too high.

## The polymorph's values

At 300 K the mean is 1.3 ± 0.4 W/(m K). That bar is the mean's alone, and covers the mesh and the range of the third-order constants, and the potential's difference from DFT. It doesn't cover the harmonic supercell's size, four-phonon scattering, the shift of frequencies with temperature or defects, which may matter more.

At 300 K S1 conducts 2.69, 0.571 and 0.607 W/(m K) along its conventional axes a, b and c. Half of its particle part comes from mean free paths under 4.6 nm, and grains of 30 nm would bring the mean down to 1.11 W/(m K).

In S1 a coarser mesh changes the value at 300 K by −12%, so it isn't converged to better than that. The potential has no spins, so magnetic order, its heat capacity and its coupling to the lattice are left out. For K in S1 43% of the rms force isn't harmonic at 300 K, so that element's motion is rough from there. No separate long-range electric term is added to the phonons, so the splitting of longitudinal from transverse optical modes is missing at Γ and rough near it. The values are for a perfect crystal, and assume that the phase survives at each temperature.


